# Raman spectra of a single crystal: Sr2HSN, polymorph S4

The nominal charges in Sr2HSN are Sr +2, H +1, S -2 and N -3.

The modes are from r²SCAN+rVV10, and the response to a field from r²SCAN, in our DFT code.

A single crystal shows a mode's Raman tensor entry by entry. With the laser polarised along i and the analyser along j, a line's area goes as the square of the entry ij, summed over a degenerate mode's partners, times (ν₀ − ν)⁴ (n + 1)/ν, as in a powder. So turning the crystal sorts the lines by symmetry. The tensors are those calculated for the Raman spectrum, in the Cartesian axes of the relaxed cell, and are printed in its log.

The largest area is that of the mode at 3278 cm⁻¹ (A1) in the geometry zz, where the squared entry is 165.8300 Å⁴/amu. With that as 100, at 532 nm and 300 K, the areas are:

| cm⁻¹ | Symmetry | xx | yy | zz | yz | xz | xy |
| --- | --- | --- | --- | --- | --- | --- | --- |
| 70.9 | A1 | 0.2 | 8.5 | 0.0 | 0.0 | 0.0 | 0.0 |
| 82.5 | A2 | 0.0 | 0.0 | 0.0 | 0.0 | 0.0 | 0.2 |
| 99.9 | B1 | 0.0 | 0.0 | 0.0 | 0.0 | 0.2 | 0.0 |
| 105.7 | B2 | 0.0 | 0.0 | 0.0 | 0.1 | 0.0 | 0.0 |
| 110.8 | A2 | 0.0 | 0.0 | 0.0 | 0.0 | 0.0 | 1.9 |
| 121.5 | A1 | 0.1 | 2.0 | 0.2 | 0.0 | 0.0 | 0.0 |
| 152.2 | B2 | 0.0 | 0.0 | 0.0 | 1.5 | 0.0 | 0.0 |
| 159.6 | A1 | 0.9 | 0.8 | 1.7 | 0.0 | 0.0 | 0.0 |
| 171.9 | B2 | 0.0 | 0.0 | 0.0 | 3.1 | 0.0 | 0.0 |
| 185.2 | B1 | 0.0 | 0.0 | 0.0 | 0.0 | 3.1 | 0.0 |
| 192.8 | A2 | 0.0 | 0.0 | 0.0 | 0.0 | 0.0 | 0.0 |
| 196.8 | B2 | 0.0 | 0.0 | 0.0 | 4.5 | 0.0 | 0.0 |
| 197.6 | A1 | 0.2 | 1.0 | 1.1 | 0.0 | 0.0 | 0.0 |
| 219.5 | A1 | 2.2 | 0.0 | 0.8 | 0.0 | 0.0 | 0.0 |
| 223.8 | B2 | 0.0 | 0.0 | 0.0 | 2.8 | 0.0 | 0.0 |
| 244.7 | A2 | 0.0 | 0.0 | 0.0 | 0.0 | 0.0 | 0.7 |
| 249.4 | B1 | 0.0 | 0.0 | 0.0 | 0.0 | 7.8 | 0.0 |
| 290.9 | A1 | 18.2 | 1.8 | 9.9 | 0.0 | 0.0 | 0.0 |
| 317.6 | A1 | 3.3 | 0.9 | 13.2 | 0.0 | 0.0 | 0.0 |
| 317.7 | B2 | 0.0 | 0.0 | 0.0 | 0.6 | 0.0 | 0.0 |
| 355.9 | B2 | 0.0 | 0.0 | 0.0 | 9.7 | 0.0 | 0.0 |
| 551.4 | A2 | 0.0 | 0.0 | 0.0 | 0.0 | 0.0 | 1.6 |
| 572.3 | B1 | 0.0 | 0.0 | 0.0 | 0.0 | 0.3 | 0.0 |
| 626.6 | A1 | 0.9 | 18.1 | 25.9 | 0.0 | 0.0 | 0.0 |
| 637.6 | B2 | 0.0 | 0.0 | 0.0 | 7.5 | 0.0 | 0.0 |
| 3278.2 | A1 | 4.9 | 6.4 | 100.0 | 0.0 | 0.0 | 0.0 |
| 3278.6 | B2 | 0.0 | 0.0 | 0.0 | 18.8 | 0.0 | 0.0 |

The polar modes' values are for transverse waves, and a geometry that makes a longitudinal or an oblique wave would shift them.

The Raman tensors are static ones, which hold for a laser well below the crystal's electronic transitions. On its k-mesh, r²SCAN+rVV10 gives 2.85 eV for both the gap and the smallest direct gap. The r²SCAN run for the field gives a gap of 2.90 eV on its own mesh. HSE06 gives 3.53 eV, on the mesh of its run in a field. The laser's 2.33 eV is 0.52 eV below the smallest calculated gap, where the approach to resonance can already strengthen some lines more than others.

These gaps are only a guide to where absorption starts, since semilocal functionals tend to make gaps too small, a k-mesh can miss the band edges, and excitons are left out. The modes' frequencies and symmetries don't depend on the laser, but the strengths are those of scattering far from resonance, and a spectrum measured with this laser may have different ones.

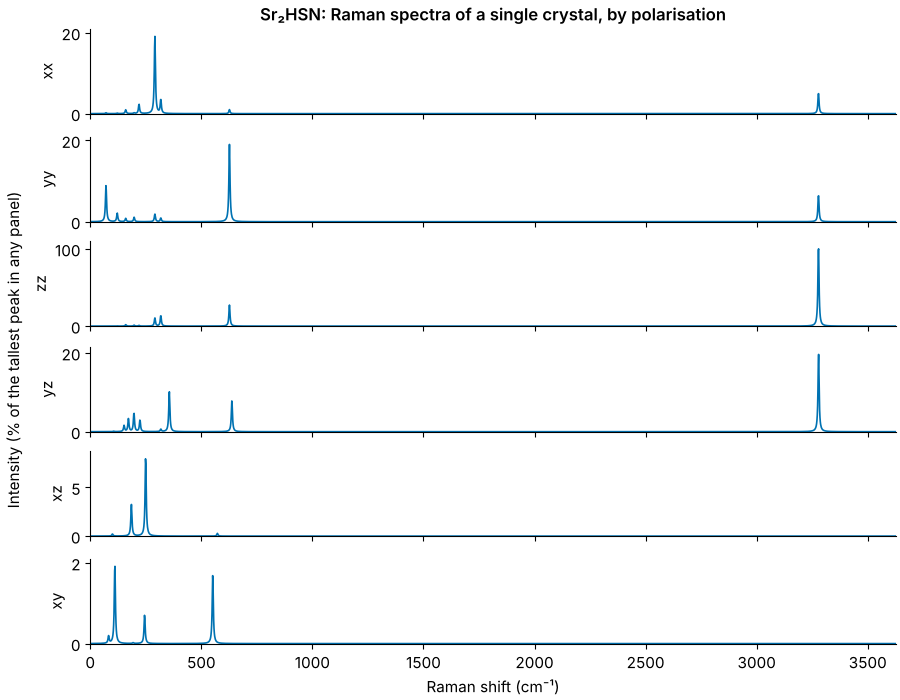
The Raman spectra of a single crystal of polymorph S4 of Sr2HSN at 532 nm and 300 K, with resonance left out. Each panel's two letters are the Cartesian axes along which the incoming and the scattered light are polarised, and each has its own scale. Lines are drawn 6 cm⁻¹ wide.
